# Local structure and the atoms' vibrations: LiErAlPbBr9, polymorph F1

The nominal charges in LiErAlPbBr9 are Li +1, Er +3, Al +3, Pb +2 and Br -1.

The phonons here are calculated in the learned interatomic potential that was used for the structure search.

Total scattering and X-ray absorption fine structure see distances between atoms, blurred by vibration. Neighbours tend to move together, so the blur is less than their separate motions would give. For two atoms joined by the unit vector d, the mean square relative displacement is σ² = d·U₁·d + d·U₂·d − 2⟨(d·u₁)(d·u₂)⟩, where U is an atom's own mean square displacement and the last term is summed over all the phonons with their phases.

Polymorph F1's values are those of ordering F1-1 (P1, 26 atoms) alone. It stands for 100% of the weight at 300 K, which is its own and that of any other orderings that weren't calculated and are assigned to it. It is periodic, so disorder among the sites isn't included.

## Polymorph F1

The phonons are the learned potential's, from a supercell of 208 atoms and a mesh of 12×10×6 wave vectors. Distances are those of its static structure, with no thermal expansion.

### Near contacts

Each row is a set of contacts that symmetry makes equal, in the first shell of its two elements. Two elements are listed if their shortest distance is within 1.25 times the larger of their nearest-neighbour distances. A shell ends at the widest gap in their distances that begins within 1.35 times the shortest. σ² is in Å². The last column is the share of the two atoms' separate motion at 300 K that their moving together removes.

| Pair | Length (Å) | In the primitive cell | σ² at 20 K | σ² at 100 K | σ² at 200 K | σ² at 300 K | σ² at 450 K | σ² at 600 K | Correlation |
| --- | --- | --- | --- | --- | --- | --- | --- | --- | --- |
| Li–Br | 2.596 | 1 | 0.0109 | 0.0121 | 0.0168 | 0.0227 | 0.0324 | 0.0423 | 71% |
| Li–Br | 2.599 | 1 | 0.0114 | 0.0128 | 0.0179 | 0.0244 | 0.0349 | 0.0458 | 70% |
| Li–Br | 2.606 | 1 | 0.0115 | 0.0129 | 0.0180 | 0.0246 | 0.0352 | 0.0461 | 71% |
| Li–Br | 2.623 | 1 | 0.0122 | 0.0139 | 0.0200 | 0.0275 | 0.0396 | 0.0519 | 69% |
| Li–Br | 2.731 | 1 | 0.0153 | 0.0202 | 0.0323 | 0.0459 | 0.0671 | 0.0886 | 49% |
| Li–Br | 2.741 | 1 | 0.0151 | 0.0195 | 0.0307 | 0.0435 | 0.0636 | 0.0839 | 44% |
| Li–Br | 2.747 | 1 | 0.0152 | 0.0203 | 0.0324 | 0.0460 | 0.0673 | 0.0890 | 45% |
| Li–Br | 2.773 | 1 | 0.0158 | 0.0215 | 0.0348 | 0.0496 | 0.0727 | 0.0961 | 40% |
| Li–Br | 2.895 | 1 | 0.0144 | 0.0231 | 0.0386 | 0.0554 | 0.0814 | 0.1077 | 31% |
| Li–Br | 2.925 | 1 | 0.0158 | 0.0270 | 0.0462 | 0.0668 | 0.0984 | 0.1304 | 19% |
| Li–Br | 3.047 | 1 | 0.0177 | 0.0317 | 0.0553 | 0.0805 | 0.1191 | 0.1579 | 14% |
| Li–Br | 3.052 | 1 | 0.0161 | 0.0289 | 0.0500 | 0.0725 | 0.1070 | 0.1419 | 17% |
| Al–Br | 2.267 | 1 | 0.0020 | 0.0021 | 0.0024 | 0.0029 | 0.0038 | 0.0049 | 94% |
| Al–Br | 2.284 | 1 | 0.0021 | 0.0022 | 0.0025 | 0.0031 | 0.0041 | 0.0053 | 93% |
| Al–Br | 2.289 | 1 | 0.0021 | 0.0022 | 0.0026 | 0.0031 | 0.0042 | 0.0054 | 94% |
| Al–Br | 2.294 | 1 | 0.0022 | 0.0022 | 0.0026 | 0.0032 | 0.0043 | 0.0055 | 94% |
| Al–Br | 2.307 | 1 | 0.0022 | 0.0023 | 0.0028 | 0.0034 | 0.0046 | 0.0059 | 94% |
| Al–Br | 2.324 | 1 | 0.0023 | 0.0024 | 0.0029 | 0.0036 | 0.0049 | 0.0063 | 94% |
| Al–Br | 2.330 | 1 | 0.0024 | 0.0025 | 0.0030 | 0.0037 | 0.0051 | 0.0065 | 93% |
| Al–Br | 2.338 | 1 | 0.0024 | 0.0025 | 0.0030 | 0.0038 | 0.0052 | 0.0067 | 93% |
| Er–Br | 2.716 | 1 | 0.0018 | 0.0022 | 0.0035 | 0.0049 | 0.0072 | 0.0095 | 90% |
| Er–Br | 2.719 | 1 | 0.0018 | 0.0023 | 0.0035 | 0.0050 | 0.0072 | 0.0096 | 90% |
| Er–Br | 2.736 | 1 | 0.0019 | 0.0024 | 0.0037 | 0.0053 | 0.0077 | 0.0102 | 89% |
| Er–Br | 2.743 | 1 | 0.0019 | 0.0024 | 0.0038 | 0.0054 | 0.0079 | 0.0104 | 90% |
| Er–Br | 2.760 | 1 | 0.0020 | 0.0025 | 0.0039 | 0.0056 | 0.0082 | 0.0108 | 87% |
| Er–Br | 2.760 | 1 | 0.0019 | 0.0025 | 0.0039 | 0.0056 | 0.0081 | 0.0108 | 86% |
| Er–Br | 2.794 | 1 | 0.0021 | 0.0027 | 0.0044 | 0.0063 | 0.0093 | 0.0123 | 84% |
| Er–Br | 2.794 | 1 | 0.0021 | 0.0027 | 0.0043 | 0.0061 | 0.0090 | 0.0119 | 87% |
| Er–Br | 2.794 | 1 | 0.0021 | 0.0027 | 0.0043 | 0.0062 | 0.0091 | 0.0120 | 87% |
| Er–Br | 2.802 | 1 | 0.0021 | 0.0028 | 0.0046 | 0.0065 | 0.0096 | 0.0127 | 84% |
| Er–Br | 2.803 | 1 | 0.0021 | 0.0028 | 0.0046 | 0.0066 | 0.0098 | 0.0129 | 86% |
| Er–Br | 2.817 | 1 | 0.0022 | 0.0029 | 0.0048 | 0.0069 | 0.0102 | 0.0135 | 87% |
| Pb–Br | 2.765 | 1 | 0.0020 | 0.0026 | 0.0043 | 0.0062 | 0.0091 | 0.0120 | 91% |
| Pb–Br | 2.786 | 1 | 0.0020 | 0.0028 | 0.0046 | 0.0066 | 0.0097 | 0.0129 | 89% |
| Pb–Br | 2.851 | 1 | 0.0023 | 0.0034 | 0.0058 | 0.0085 | 0.0125 | 0.0166 | 87% |
| Pb–Br | 2.872 | 1 | 0.0024 | 0.0035 | 0.0060 | 0.0087 | 0.0129 | 0.0171 | 86% |
| Pb–Br | 3.022 | 1 | 0.0029 | 0.0050 | 0.0090 | 0.0132 | 0.0196 | 0.0261 | 78% |
| Pb–Br | 3.038 | 1 | 0.0029 | 0.0050 | 0.0090 | 0.0132 | 0.0196 | 0.0260 | 77% |
| Pb–Br | 3.100 | 1 | 0.0034 | 0.0064 | 0.0117 | 0.0173 | 0.0257 | 0.0342 | 70% |
| Pb–Br | 3.159 | 1 | 0.0035 | 0.0067 | 0.0124 | 0.0183 | 0.0273 | 0.0363 | 67% |
| Pb–Br | 3.199 | 1 | 0.0037 | 0.0074 | 0.0137 | 0.0203 | 0.0302 | 0.0402 | 71% |
| Pb–Br | 3.343 | 1 | 0.0041 | 0.0088 | 0.0166 | 0.0246 | 0.0367 | 0.0488 | 66% |
| Pb–Br | 3.400 | 1 | 0.0047 | 0.0116 | 0.0223 | 0.0331 | 0.0495 | 0.0659 | 57% |
| Pb–Br | 3.458 | 1 | 0.0047 | 0.0120 | 0.0230 | 0.0342 | 0.0511 | 0.0680 | 58% |
| Pb–Br | 3.491 | 1 | 0.0053 | 0.0140 | 0.0270 | 0.0403 | 0.0602 | 0.0802 | 46% |
| Pb–Br | 3.651 | 1 | 0.0054 | 0.0144 | 0.0278 | 0.0413 | 0.0618 | 0.0823 | 44% |

Where a shell is narrow, a measurement sees its thermal σ² and the static variance of its lengths added together. By kind, and split at any gap of over 0.2 Å, these are:

| Pair | Contacts in the primitive cell | Mean length (Å) | Static variance (Å²) | Thermal σ² at 20 K (Å²) | At 300 K | Range of lengths (Å) | Range of σ² at 300 K |
| --- | --- | --- | --- | --- | --- | --- | --- |
| Li–Br | 12 | 2.778 | 0.0255 | 0.0143 | 0.0466 | 2.596 to 3.052 | 0.0227 to 0.0805 |
| Al–Br | 8 | 2.304 | 0.0005 | 0.0022 | 0.0034 | 2.267 to 2.338 | 0.0029 to 0.0038 |
| Er–Br | 12 | 2.770 | 0.0011 | 0.0020 | 0.0059 | 2.716 to 2.817 | 0.0049 to 0.0069 |
| Pb–Br | 14 | 3.153 | 0.0745 | 0.0035 | 0.0204 | 2.765 to 3.651 | 0.0062 to 0.0413 |

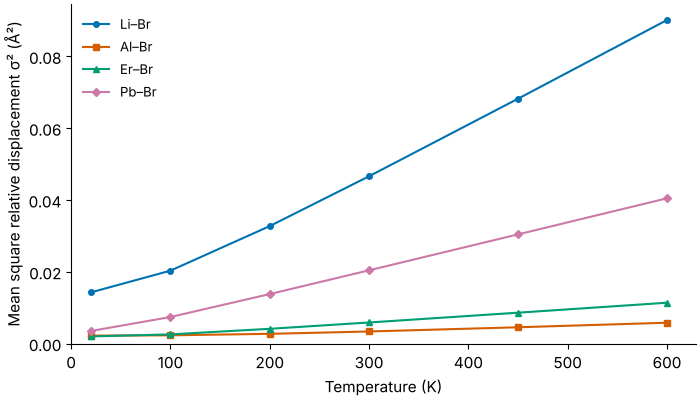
The mean σ² of each kind of near contact in F1. A stiff bond has a small value that rises slowly.

### Pair distribution

Every pair within 13.5 Å adds a Gaussian of variance σ² at its distance. With ρᵢⱼ(r) the pairs of two elements per Å and per atom, each counted from both of its atoms, ρ the atoms per Å³ and w an element's weight, G(r) = Σ wᵢ·wⱼ·ρᵢⱼ(r)/(⟨w⟩²·r) − 4πr·ρ. Here ρ = 1/31.022. For X-rays w is taken as the atomic number, and for neutrons it is the natural element's scattering length in pymatgen's table. That length is negative for Li, whose pairs with the other elements give negative peaks. At 300 K, in 1/Å²:

| r (Å) | X-rays | neutrons |
| --- | --- | --- |
| 1.20 | −0.49 | −0.49 |
| 1.30 | −0.53 | −0.53 |
| 1.40 | −0.57 | −0.57 |
| 1.50 | −0.61 | −0.61 |
| 1.60 | −0.65 | −0.65 |
| 1.70 | −0.69 | −0.69 |
| 1.80 | −0.73 | −0.73 |
| 1.90 | −0.77 | −0.77 |
| 2.00 | −0.81 | −0.81 |
| 2.10 | −0.85 | −0.85 |
| 2.20 | −0.74 | −0.62 |
| 2.30 | −0.36 | 0.10 |
| 2.40 | −0.79 | −0.74 |
| 2.50 | −0.96 | −1.13 |
| 2.60 | −0.59 | −0.89 |
| 2.70 | 1.52 | 0.80 |
| 2.80 | 2.42 | 1.55 |
| 2.90 | 0.55 | 0.08 |
| 3.00 | −0.31 | −0.59 |
| 3.10 | −0.41 | −0.64 |
| 3.20 | −0.53 | −0.72 |
| 3.30 | −0.66 | −0.80 |
| 3.40 | −0.69 | −0.77 |
| 3.50 | −0.50 | −0.45 |
| 3.60 | 0.12 | 0.44 |
| 3.70 | 1.11 | 1.84 |
| 3.80 | 1.82 | 2.84 |
| 3.90 | 1.84 | 2.81 |
| 4.00 | 1.65 | 2.25 |
| 4.10 | 1.29 | 1.51 |
| 4.20 | 0.38 | 0.53 |
| 4.30 | −0.47 | −0.32 |
| 4.40 | −0.89 | −0.80 |
| 4.50 | −1.03 | −1.00 |
| 4.60 | −1.00 | −1.02 |
| 4.70 | −0.83 | −0.92 |
| 4.80 | −0.59 | −0.77 |
| 4.90 | −0.39 | −0.65 |
| 5.00 | −0.31 | −0.61 |
| 5.10 | −0.36 | −0.64 |
| 5.20 | −0.47 | −0.67 |
| 5.30 | −0.55 | −0.65 |
| 5.40 | −0.52 | −0.48 |
| 5.50 | −0.43 | −0.25 |
| 5.60 | −0.53 | −0.32 |
| 5.70 | −0.72 | −0.57 |
| 5.80 | −0.79 | −0.68 |
| 5.90 | −0.74 | −0.67 |
| 6.00 | −0.61 | −0.57 |
| 6.10 | −0.37 | −0.40 |
| 6.20 | 0.02 | −0.13 |
| 6.30 | 0.43 | 0.16 |
| 6.40 | 0.67 | 0.34 |
| 6.50 | 0.70 | 0.42 |
| 6.60 | 0.71 | 0.55 |
| 6.70 | 0.82 | 0.81 |
| 6.80 | 1.01 | 1.10 |
| 6.90 | 1.15 | 1.29 |
| 7.00 | 1.14 | 1.28 |
| 7.10 | 0.96 | 1.13 |
| 7.20 | 0.78 | 0.99 |
| 7.30 | 0.71 | 0.92 |
| 7.40 | 0.68 | 0.87 |
| 7.50 | 0.59 | 0.72 |
| 7.60 | 0.37 | 0.43 |
| 7.70 | 0.10 | 0.06 |
| 7.80 | −0.17 | −0.27 |
| 7.90 | −0.36 | −0.53 |
| 8.00 | −0.48 | −0.71 |

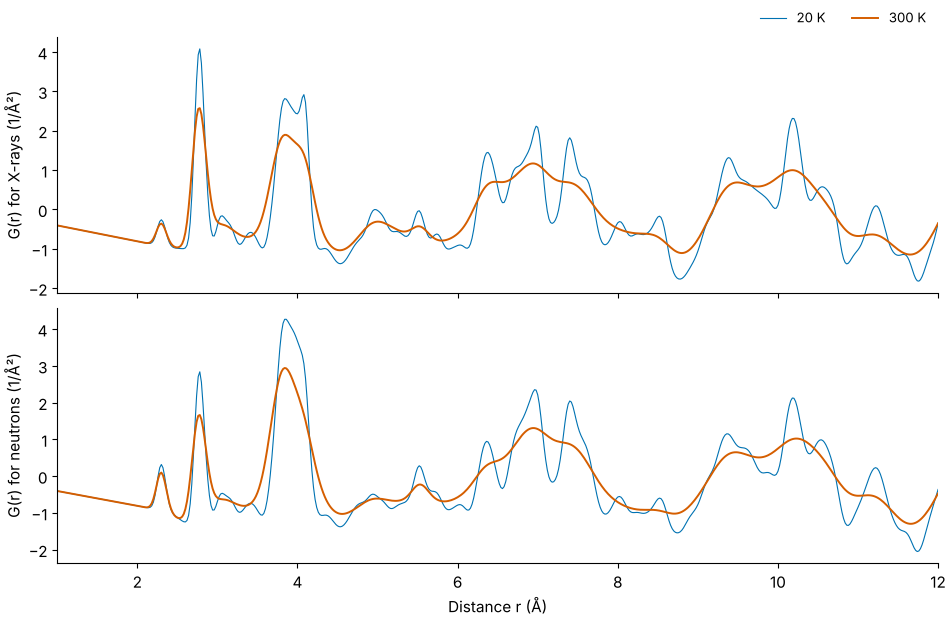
The reduced pair distribution function of F1 at 20 and 300 K, weighted for X-rays and for neutrons. The peaks' widths come from harmonic vibration alone, with no instrument's blur.

### Kinetic energies and isotopes

An atom's kinetic energy K is half of its share of every mode's energy, and its mean force constant is its mass times its mean square angular frequency. K exceeds the classical 3kT/2 by an amount that, when hot, goes as the force constant over the mass, so among one element's sites the stiffest draws the heavy isotopes most. Modes too soft to count elsewhere are given their classical energy here. For a nominal isotope one unit heavier than the element's mean mass m, whether or not it has one, ln β = (K/kT − 3/2)/(m + 1), to first order in the mass. For the first site below at 300 K that is (42.738/25.852 − 1.5)/(6.94 + 1) = 19.29×10⁻³. Between two phases at equilibrium the difference of their 1000 ln β is the vibrational part of the fractionation, per thousand. In the heaviest elements the nucleus's size matters more.

| Element | Atoms | Nearest neighbour (Å) | K at 20 K (meV) | K at 300 K | K at 600 K | Force constant (N/m) | 1000 ln β at 300 K | At 600 K |
| --- | --- | --- | --- | --- | --- | --- | --- | --- |
| Li | 1 | 2.596 | 21.085 | 42.738 | 79.572 | 22 | 19.29 | 4.91 |
| Li | 1 | 2.606 | 19.911 | 42.309 | 79.349 | 20 | 17.20 | 4.37 |
| Al | 1 | 2.267 | 32.285 | 48.385 | 82.581 | 218 | 13.28 | 3.47 |
| Al | 1 | 2.284 | 32.503 | 48.475 | 82.627 | 220 | 13.41 | 3.51 |
| Br | 1 | 2.606 | 8.755 | 39.584 | 77.962 | 51 | 0.39 | 0.10 |
| Br | 1 | 2.294 | 9.361 | 39.980 | 78.172 | 79 | 0.57 | 0.15 |
| Br | 1 | 2.284 | 9.624 | 40.033 | 78.200 | 82 | 0.60 | 0.15 |
| Br | 1 | 2.736 | 9.642 | 39.753 | 78.047 | 62 | 0.47 | 0.12 |
| Br | 1 | 2.330 | 10.395 | 40.081 | 78.220 | 85 | 0.62 | 0.16 |
| Br | 1 | 2.802 | 10.146 | 39.797 | 78.069 | 65 | 0.49 | 0.12 |
| Br | 1 | 2.599 | 9.263 | 39.701 | 78.021 | 59 | 0.44 | 0.11 |
| Br | 1 | 2.794 | 10.104 | 39.808 | 78.074 | 66 | 0.49 | 0.12 |
| Br | 1 | 2.760 | 10.036 | 39.816 | 78.079 | 66 | 0.50 | 0.12 |
| Br | 1 | 2.623 | 8.876 | 39.601 | 77.970 | 53 | 0.39 | 0.10 |
| Br | 1 | 2.760 | 10.087 | 39.828 | 78.084 | 67 | 0.50 | 0.13 |
| Br | 1 | 2.324 | 9.637 | 39.966 | 78.162 | 77 | 0.57 | 0.14 |
| Br | 1 | 2.267 | 9.470 | 40.045 | 78.207 | 83 | 0.61 | 0.16 |
| Br | 1 | 2.743 | 9.827 | 39.766 | 78.053 | 63 | 0.47 | 0.12 |
| Br | 1 | 2.596 | 9.476 | 39.732 | 78.037 | 61 | 0.46 | 0.11 |
| Br | 1 | 2.307 | 10.166 | 40.097 | 78.230 | 86 | 0.63 | 0.16 |
| Br | 1 | 2.338 | 9.741 | 39.951 | 78.154 | 76 | 0.56 | 0.14 |
| Br | 1 | 2.289 | 9.381 | 39.990 | 78.177 | 79 | 0.58 | 0.15 |
| Er | 1 | 2.716 | 10.136 | 39.938 | 78.141 | 156 | 0.27 | 0.07 |
| Er | 1 | 2.736 | 10.179 | 39.926 | 78.135 | 154 | 0.26 | 0.07 |
| Pb | 1 | 2.765 | 6.430 | 39.259 | 77.798 | 80 | 0.09 | 0.02 |
| Pb | 1 | 2.851 | 6.156 | 39.183 | 77.760 | 67 | 0.08 | 0.02 |

## Limits

As a test, six supercells were drawn from the harmonic phonons' own distribution of displacements, with zero-point motion. This is the rms force that the harmonic constants miss in them, as a share of the whole, at the first of 100, 300 and 600 K where it passes 40%. A large share need not shift an element's mean frequency much.

| T (K) | All atoms of F1 | Li | Al | Br | Er | Pb |
| --- | --- | --- | --- | --- | --- | --- |
| 300 | 32% | 59% | 25% | 33% | 25% | 33% |
| 600 | 65% | 93% | 36% | 64% | 35% | 48% |

The motion is harmonic, so the peaks are symmetric. These values have no error bar of their own. With the force constants interpolated between the supercell's own wave vectors, F1 has imaginary modes down to 0.11i THz, which are left out of any sum that meets them. At q = (−1/8, 1/16, 1/16) in the conventional cell's reciprocal axes, interpolation gives 0.11i THz, and a supercell that holds that wave vector gives 0.23 THz. So that mode is an artefact of the interpolation. In F1 65% of the rms force at 600 K isn't harmonic, so its values at that temperature and above are rough. For Li in F1 59% of the rms force isn't harmonic at 300 K, so that element's motion is rough from there. No separate long-range electric term is added to the phonons, so the splitting of longitudinal from transverse optical modes is missing at Γ and rough near it.
